# The electronic structure of USb3Ir2, state by state

USb3Ir2 is treated as an alloy, with no charges. A search with the open learned potential PET-OMat (pet-omat-s v1.0.0), an open potential that learned PBE found its low states, of which a few were chosen to stand for the rest. The states were relaxed in DFT (VASP 6.6.1, r²SCAN+rVV10, PAW, a cutoff of 600 eV, no spin-orbit coupling and no U), keeping their symmetry. They were picked by the potential's energies, as the lowest states of the close polymorphs and of some unlike ones, with samples of the orderings, so some low states are left out. The relaxations used a coarser k-mesh than the final energies and bands. Spins started parallel, so other magnetic orders weren't tried here. A structure is given by its space group, its conventional cell in Å and degrees, and one atom of each site, with its Wyckoff position and fractional coordinates. Wave vectors and meshes refer to the primitive cell that was calculated, which isn't always the one printed. An atom's neighbours are those within 1.2 times the distance of its nearest, with each distance scaled by the two atoms' covalent radii, and any within the sum of those radii.

F1-1, one ordering of polymorph F1, has 24 atoms in the cell that was calculated.
Its relaxation, from the learned potential's structure, with the volume in Å³/atom, the pressure in GPa, the largest force in eV/Å and the energy in meV/atom above the last step's:
22.091 -1.50 0.169 +2.86
22.091 -1.34 0.162 +2.77
21.860 +0.04 0.120 -0.05
21.860 +0.04 0.077 -0.03
21.881 +0.04 0.136 -0.14
21.881 -0.08 0.175 -0.12
21.895 -0.05 0.206 0.00
The relaxation didn't finish. Its last structure:
Cc; a 9.180, b 15.926, c 7.184, α 90.0, β 90.0, γ 90.0
U 4a 0.470 0.500 0.765
U 4a 0.970 0.667 0.514
Sb 4a 0.717 0.664 0.836
Sb 4a 0.592 0.706 0.335
Sb 4a 0.348 0.706 0.694
Sb 4a 0.723 0.836 0.693
Sb 4a 0.600 0.959 0.336
Sb 4a 0.339 0.959 0.693
Ir 4a 0.742 0.924 0.015
Ir 4a 0.197 0.924 0.014
Ir 4a 0.970 0.851 0.514
Ir 4a 0.970 0.666 0.014
U has 9 or 14 neighbours at 2.89–3.59 Å (uncounted ones from 3.59); Sb has 7 neighbours at 2.62–3.76 Å (uncounted ones from 3.41); Ir has 7 or 8 neighbours at 2.62–3.59 Å.

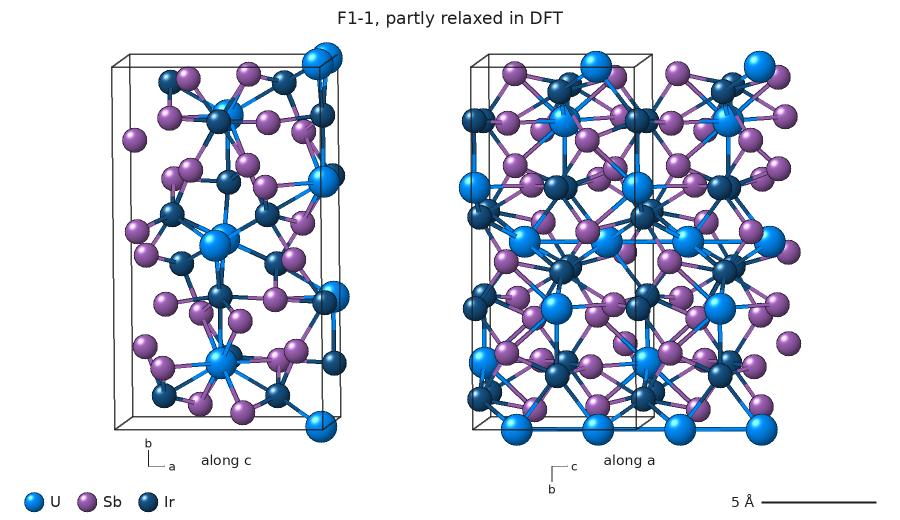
F1-1, partly relaxed in DFT, seen along c (left) and along a (right), with its conventional cell outlined.

